# Inelastic neutron scattering: K3RbV8Ag3AuO24, polymorph F1

The nominal charges in K3RbV8Ag3AuO24 are K +1, Rb +1, V +5, Ag +1, Au +1 and O -2.

The phonons here are calculated in the learned interatomic potential that was used for the structure search.

A neutron that creates a phonon loses that phonon's energy, so the scattering at each momentum transfer Q maps the spectrum. For one mode of angular frequency ω and eigenvector e, the strength is |Σ b·exp(−Q·U·Q/2)·(Q·e)/√m|²·(n + 1)·ħ/(2ω). Σ runs over the primitive cell's N atoms, b is the natural element's coherent scattering length in pymatgen's table, U the atom's mean square displacement, m its mass and n the mode's occupation. The dynamical matrix is taken at Q with the atoms' positions in its phases, so e already holds the phase factor through which the atoms interfere. S(Q, E) is the sum of the strengths in an energy bin, averaged over the directions of Q, and divided by N and by the bin's width. Modes under 0.1 THz are left out.

Polymorph F1 is an ensemble of orderings. This covers ordering F1-1 (C2, 40 atoms) and ordering F1-2 (C2, 40 atoms), which stand for 91% and 9% of its weight at 300 K, each for itself and for any uncalculated orderings that are assigned to it.

## Ordering F1-1

The phonons are the learned potential's, from a supercell of 2880 atoms. In each of 40 shells of Q, 0.25 1/Å thick, 100 vectors were drawn at random. The table gives S(Q, E) in thousandths of fm² per meV and atom, averaged over ranges of Q in 1/Å. Empty rows are skipped. Below the optical modes the scattering comes from few of the vectors, and is the least sure. Warming fills the low modes, but its thermal factor also weakens every one-phonon line, so the warm spectrum can lie under the cold one at high energies.

| Energy (meV) | 20 K, Q 0 to 2 | 20 K, Q 2 to 4 | 20 K, Q 4 to 6 | 20 K, Q 6 to 8 | 20 K, Q 8 to 10 | 300 K, Q 2 to 10 |
| --- | --- | --- | --- | --- | --- | --- |
| 0.0 to 2.6 | 0.4 | 12.7 | 21.2 | 54.9 | 44.2 | 153.0 |
| 2.6 to 5.2 | 2.1 | 42.2 | 109.3 | 190.7 | 267.8 | 387.4 |
| 5.2 to 7.9 | 2.7 | 43.1 | 112.7 | 186.3 | 257.4 | 271.3 |
| 7.9 to 10.5 | 2.5 | 41.2 | 104.3 | 169.0 | 248.0 | 198.5 |
| 10.5 to 13.1 | 2.3 | 30.9 | 78.7 | 133.9 | 188.6 | 127.4 |
| 13.1 to 15.7 | 2.1 | 24.6 | 60.2 | 108.6 | 148.6 | 85.9 |
| 15.7 to 18.4 | 2.0 | 25.1 | 60.7 | 101.5 | 145.3 | 75.9 |
| 18.4 to 21.0 | 2.3 | 22.0 | 52.7 | 95.0 | 132.7 | 62.3 |
| 21.0 to 23.6 | 2.5 | 18.6 | 47.0 | 82.1 | 113.1 | 48.3 |
| 23.6 to 26.2 | 1.6 | 13.6 | 33.8 | 59.0 | 81.8 | 31.7 |
| 26.2 to 28.9 | 2.8 | 22.0 | 55.7 | 98.3 | 129.8 | 48.1 |
| 28.9 to 31.5 | 2.2 | 15.2 | 37.1 | 70.0 | 91.0 | 33.2 |
| 31.5 to 34.1 | 0.6 | 3.1 | 9.6 | 16.1 | 25.0 | 8.5 |
| 34.1 to 36.7 | 1.5 | 8.0 | 20.9 | 34.2 | 50.1 | 16.7 |
| 36.7 to 39.4 | 1.0 | 4.8 | 12.1 | 19.5 | 30.1 | 10.3 |
| 39.4 to 42.0 | 2.6 | 12.3 | 30.7 | 53.1 | 75.3 | 25.2 |
| 42.0 to 44.6 | 3.0 | 13.8 | 32.2 | 56.1 | 77.0 | 24.8 |
| 44.6 to 47.2 | 2.8 | 11.6 | 28.2 | 49.1 | 70.4 | 20.0 |
| 57.7 to 60.4 | 0.3 | 1.6 | 3.5 | 6.4 | 8.7 | 2.7 |
| 60.4 to 63.0 | 0.5 | 2.3 | 6.0 | 10.2 | 13.5 | 4.2 |
| 63.0 to 65.6 | 0.5 | 2.7 | 6.5 | 10.9 | 16.8 | 4.9 |
| 65.6 to 68.2 | 0.8 | 4.4 | 11.1 | 18.7 | 26.9 | 7.3 |
| 68.2 to 70.9 | 0.1 | 0.8 | 2.2 | 3.7 | 5.4 | 1.5 |
| 78.7 to 81.4 | 0.0 | 1.1 | 2.9 | 4.6 | 6.5 | 2.3 |
| 81.4 to 84.0 | 0.0 | 0.5 | 1.7 | 3.2 | 4.3 | 1.4 |
| 84.0 to 86.6 | 0.0 | 0.4 | 1.0 | 2.8 | 3.0 | 1.0 |
| 86.6 to 89.2 | 0.0 | 0.4 | 1.2 | 2.7 | 2.9 | 1.0 |
| 89.2 to 91.9 | 0.0 | 0.6 | 1.5 | 2.6 | 4.2 | 1.3 |
| 91.9 to 94.5 | 0.0 | 0.6 | 1.9 | 2.8 | 5.1 | 1.4 |
| 94.5 to 97.1 | 0.1 | 0.7 | 1.8 | 3.4 | 4.7 | 1.5 |
| 97.1 to 99.7 | 0.1 | 0.8 | 2.4 | 4.3 | 5.9 | 1.8 |
| 99.7 to 102.4 | 0.2 | 1.4 | 3.4 | 6.1 | 9.0 | 2.7 |
| 102.4 to 105.0 | 0.5 | 2.7 | 6.5 | 11.2 | 17.2 | 5.0 |
| 105.0 to 107.6 | 0.1 | 0.8 | 1.9 | 3.6 | 5.5 | 1.6 |
| 107.6 to 110.2 | 0.0 | 0.0 | 0.0 | 0.1 | 0.1 | 0.0 |
| 110.2 to 112.9 | 0.1 | 0.7 | 2.0 | 3.3 | 4.3 | 1.3 |
| 112.9 to 115.5 | 0.7 | 3.3 | 8.7 | 14.3 | 21.4 | 5.8 |
| 115.5 to 118.1 | 0.7 | 3.6 | 8.8 | 15.3 | 22.4 | 5.9 |
| 118.1 to 120.7 | 0.4 | 1.9 | 5.0 | 8.5 | 12.2 | 3.2 |
| 120.7 to 123.4 | 0.1 | 1.0 | 2.6 | 4.4 | 6.4 | 1.7 |
| 123.4 to 126.0 | 0.1 | 0.6 | 1.6 | 2.6 | 4.1 | 1.1 |
| 126.0 to 128.6 | 0.0 | 0.0 | 0.0 | 0.0 | 0.0 | 0.0 |

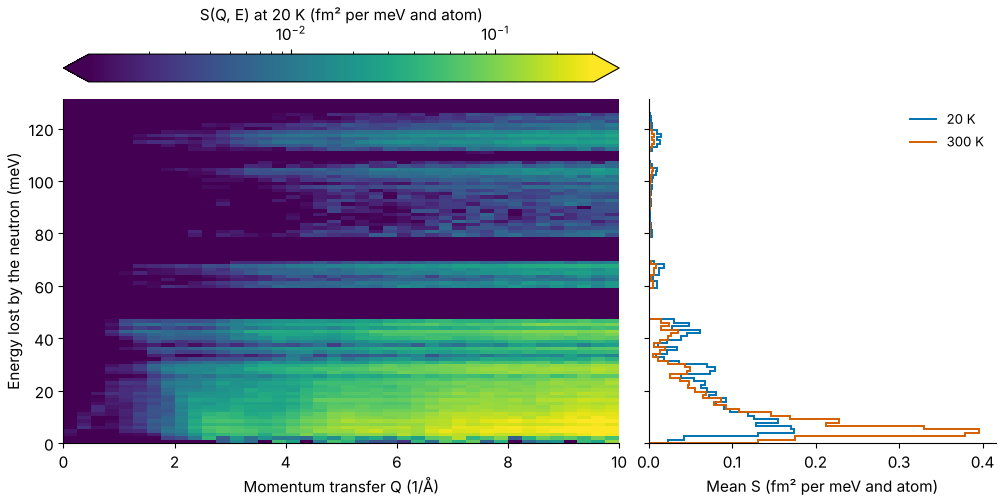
The coherent one-phonon scattering by a powder of ordering F1-1 at 20 K (left, on a logarithmic scale), and its mean over Q from 2 to 10 1/Å at two temperatures (right). The speckle comes from sampling 100 vectors in each shell of Q.

These are the peaks of the mean spectrum at 20 K. A peak is a bin, 1.31 meV wide, that stands over three combined standard errors above the dip between it and any higher one. The search starts after the first bin that lies wholly above 0.1 THz, and at most the ten highest are listed.

| Energy (meV) | THz | S (fm² per meV and atom) | Standard error of S over ten batches of directions |
| --- | --- | --- | --- |
| 4.6 | 1.11 | 0.1739 | ±0.0038 |
| 8.5 | 2.06 | 0.1547 | ±0.0018 |
| 16.4 | 3.97 | 0.0933 | ±0.0014 |
| 19.0 | 4.60 | 0.0813 | ±0.0012 |
| 23.0 | 5.55 | 0.0671 | ±0.0009 |
| 28.2 | 6.82 | 0.0794 | ±0.0009 |
| 36.1 | 8.73 | 0.0342 | ±0.0010 |
| 42.7 | 10.31 | 0.0619 | ±0.0006 |
| 45.3 | 10.95 | 0.0487 | ±0.0009 |
| 67.6 | 16.34 | 0.0185 | ±0.0005 |

## Ordering F1-2

The phonons are the learned potential's, from a supercell of 2680 atoms. In each of 40 shells of Q, 0.25 1/Å thick, 100 vectors were drawn at random. The table gives S(Q, E) in thousandths of fm² per meV and atom, averaged over ranges of Q in 1/Å. Empty rows are skipped. Below the optical modes the scattering comes from few of the vectors, and is the least sure. Warming fills the low modes, but its thermal factor also weakens every one-phonon line, so the warm spectrum can lie under the cold one at high energies.

| Energy (meV) | 20 K, Q 0 to 2 | 20 K, Q 2 to 4 | 20 K, Q 4 to 6 | 20 K, Q 6 to 8 | 20 K, Q 8 to 10 | 300 K, Q 2 to 10 |
| --- | --- | --- | --- | --- | --- | --- |
| 0.0 to 2.6 | 0.5 | 9.4 | 24.0 | 38.0 | 57.6 | 132.4 |
| 2.6 to 5.2 | 2.3 | 46.2 | 116.2 | 215.1 | 292.3 | 406.1 |
| 5.2 to 7.8 | 2.7 | 44.2 | 107.7 | 183.7 | 261.5 | 255.9 |
| 7.8 to 10.5 | 2.3 | 36.9 | 95.0 | 166.6 | 228.9 | 178.2 |
| 10.5 to 13.1 | 2.4 | 32.5 | 80.7 | 142.2 | 196.3 | 125.6 |
| 13.1 to 15.7 | 2.3 | 27.0 | 65.6 | 110.5 | 156.5 | 87.1 |
| 15.7 to 18.3 | 2.2 | 24.2 | 57.9 | 102.3 | 142.5 | 70.9 |
| 18.3 to 20.9 | 2.1 | 19.4 | 45.2 | 81.4 | 110.9 | 51.3 |
| 20.9 to 23.5 | 2.5 | 19.3 | 48.4 | 86.0 | 112.9 | 47.7 |
| 23.5 to 26.1 | 1.5 | 14.1 | 35.2 | 62.4 | 89.3 | 32.4 |
| 26.1 to 28.8 | 2.9 | 23.1 | 55.4 | 97.3 | 134.4 | 46.5 |
| 28.8 to 31.4 | 2.2 | 16.1 | 41.5 | 69.3 | 92.6 | 33.2 |
| 31.4 to 34.0 | 0.6 | 3.7 | 9.8 | 16.9 | 26.3 | 8.7 |
| 34.0 to 36.6 | 1.5 | 8.3 | 20.9 | 34.2 | 49.5 | 15.6 |
| 36.6 to 39.2 | 1.0 | 4.5 | 10.9 | 19.1 | 25.9 | 9.0 |
| 39.2 to 41.8 | 2.6 | 12.3 | 30.6 | 52.5 | 73.9 | 24.1 |
| 41.8 to 44.5 | 3.3 | 13.8 | 32.7 | 55.4 | 80.3 | 24.4 |
| 44.5 to 47.1 | 2.6 | 12.1 | 30.5 | 49.2 | 70.2 | 19.6 |
| 57.5 to 60.1 | 0.3 | 1.3 | 3.6 | 6.1 | 8.8 | 2.5 |
| 60.1 to 62.8 | 0.3 | 1.7 | 4.9 | 8.0 | 11.5 | 3.2 |
| 62.8 to 65.4 | 0.6 | 2.3 | 6.2 | 10.8 | 15.2 | 4.5 |
| 65.4 to 68.0 | 0.6 | 3.2 | 8.6 | 15.6 | 20.8 | 5.8 |
| 68.0 to 70.6 | 0.5 | 2.3 | 6.2 | 10.2 | 15.4 | 3.7 |
| 78.4 to 81.1 | 0.0 | 0.9 | 2.8 | 4.5 | 7.3 | 2.2 |
| 81.1 to 83.7 | 0.0 | 0.5 | 2.0 | 2.7 | 4.3 | 1.4 |
| 83.7 to 86.3 | 0.0 | 0.5 | 1.2 | 2.6 | 3.4 | 1.1 |
| 86.3 to 88.9 | 0.0 | 0.5 | 1.1 | 2.1 | 2.9 | 0.9 |
| 88.9 to 91.5 | 0.1 | 0.4 | 1.3 | 2.9 | 3.0 | 1.0 |
| 91.5 to 94.1 | 0.1 | 0.7 | 1.6 | 3.6 | 4.9 | 1.4 |
| 94.1 to 96.8 | 0.1 | 0.7 | 1.7 | 2.7 | 4.9 | 1.3 |
| 96.8 to 99.4 | 0.1 | 1.0 | 2.3 | 4.4 | 7.0 | 1.8 |
| 99.4 to 102.0 | 0.2 | 1.5 | 3.4 | 6.1 | 8.9 | 2.6 |
| 102.0 to 104.6 | 0.4 | 2.8 | 6.4 | 11.2 | 16.1 | 4.7 |
| 104.6 to 107.2 | 0.1 | 1.0 | 2.3 | 3.8 | 5.9 | 1.7 |
| 107.2 to 109.8 | 0.0 | 0.0 | 0.1 | 0.2 | 0.1 | 0.1 |
| 109.8 to 112.4 | 0.0 | 0.4 | 0.9 | 1.7 | 2.5 | 0.6 |
| 112.4 to 115.1 | 0.6 | 3.4 | 8.9 | 14.5 | 21.6 | 5.6 |
| 115.1 to 117.7 | 0.7 | 3.3 | 8.6 | 14.7 | 20.8 | 5.4 |
| 117.7 to 120.3 | 0.5 | 2.3 | 6.0 | 10.5 | 14.6 | 3.8 |
| 120.3 to 122.9 | 0.2 | 1.0 | 2.7 | 4.8 | 6.5 | 1.7 |
| 122.9 to 125.5 | 0.1 | 0.6 | 1.6 | 3.0 | 4.0 | 1.0 |
| 125.5 to 128.1 | 0.0 | 0.0 | 0.1 | 0.0 | 0.1 | 0.0 |

These are the peaks of the mean spectrum at 20 K. A peak is a bin, 1.31 meV wide, that stands over three combined standard errors above the dip between it and any higher one. The search starts after the first bin that lies wholly above 0.1 THz, and at most the ten highest are listed.

| Energy (meV) | THz | S (fm² per meV and atom) | Standard error of S over ten batches of directions |
| --- | --- | --- | --- |
| 4.6 | 1.11 | 0.1813 | ±0.0027 |
| 8.5 | 2.05 | 0.1484 | ±0.0010 |
| 22.9 | 5.53 | 0.0714 | ±0.0011 |
| 28.1 | 6.80 | 0.0823 | ±0.0009 |
| 34.6 | 8.38 | 0.0297 | ±0.0011 |
| 39.9 | 9.64 | 0.0435 | ±0.0004 |
| 42.5 | 10.27 | 0.0575 | ±0.0007 |
| 46.4 | 11.22 | 0.0431 | ±0.0008 |
| 68.6 | 16.60 | 0.0171 | ±0.0004 |
| 114.4 | 27.66 | 0.0157 | ±0.0002 |

## Limits

As a test, six supercells were drawn from the harmonic phonons' own distribution of displacements, with zero-point motion. This is the rms force that the harmonic constants miss in them, as a share of the whole, at the first of 100, 300 and 600 K where it passes 40%. The test's supercell is smaller than the phonons', and has harmonic constants of its own. A large share need not shift an element's mean frequency much.

| T (K) | All atoms of ordering F1-1 | O | K | V | Rb | Ag | Au |
| --- | --- | --- | --- | --- | --- | --- | --- |
| 300 | 28% | 30% | 37% | 24% | 36% | 56% | 20% |
| 600 | 42% | 45% | 54% | 35% | 45% | 66% | 30% |

| T (K) | All atoms of ordering F1-2 | O | K | V | Rb | Ag | Au |
| --- | --- | --- | --- | --- | --- | --- | --- |
| 300 | 30% | 32% | 35% | 26% | 32% | 52% | 24% |
| 600 | 42% | 45% | 53% | 34% | 40% | 68% | 30% |

The bars cover the sampling alone. Incoherent scattering, absorption, scattering by several phonons and the modes' widths are left out, as is which Q and E an instrument can reach. With the force constants interpolated between the supercell's own wave vectors, ordering F1-1 has imaginary modes down to 0.20i THz, which are left out of any sum that meets them. At q = (1/8, 1/8, 0) in the conventional cell's reciprocal axes, interpolation gives 0.20i THz, and a supercell that holds that wave vector gives 0.27 THz. So that mode is an artefact of the interpolation. With the force constants interpolated between the supercell's own wave vectors, ordering F1-2 has imaginary modes down to 0.25i THz, which are left out of any sum that meets them. At q = (1/8, 1/8, 1/8) in the conventional cell's reciprocal axes, interpolation gives 0.25i THz, and a supercell that holds that wave vector gives 0.33 THz. So that mode is an artefact of the interpolation. In ordering F1-1 42% of the rms force at 600 K isn't harmonic, so its values at that temperature and above are rough. For Ag in ordering F1-1 56% of the rms force isn't harmonic at 300 K, so that element's motion is rough from there. In ordering F1-2 42% of the rms force at 600 K isn't harmonic, so its values at that temperature and above are rough. For Ag in ordering F1-2 52% of the rms force isn't harmonic at 300 K, so that element's motion is rough from there. No separate long-range electric term is added to the phonons, so the splitting of longitudinal from transverse optical modes is missing at Γ and rough near it.
